# Phonon polaritons: Sr2CdSi6Pb3O18, polymorph F1

The nominal charges in Sr2CdSi6Pb3O18 are Sr +2, Cd +2, Si +4, Pb +2 and O -2.

## Ordering F1-1 (P-1)

It stands for 58% of the polymorph at 300 K. Its modes are its own, so what follows isn't averaged with other orderings.

The modes are from r²SCAN+rVV10, and the response to a field from r²SCAN, in our DFT code.

Light and a polar vibration of the same frequency mix into a phonon polariton. Its wave vector is k = 2πν√ε(ν), where ε(ν) is ε∞ plus each mode's S/(ν₀² − ν²). The strengths S follow from the Born charges and the modes, and are printed in the log of the infrared spectrum.

With ε∞ of 3.448, 3.323 and 3.231 along x, y and z, and without damping, these give the following. A dash marks a negative permittivity, at which no wave travels. Only the diagonal is used, which is approximate in a crystal of this low symmetry.

| cm⁻¹ | ε xx | ε yy | ε zz | k/2π along x, y, z's fields (cm⁻¹) |
| --- | --- | --- | --- | --- |
| 15.4 | 15.95 | 11.55 | 9.78 | 62 52 48 |
| 30.4 | 16.96 | 12.24 | 10.10 | 125 106 97 |
| 45.4 | 19.47 | 12.54 | 10.57 | 200 161 148 |
| 60.4 | 25.45 | 5.09 | 9.79 | 305 136 189 |
| 75.4 | 45.69 | 12.70 | 14.41 | 510 269 286 |
| 90.4 | 15.74 | 25.37 | 68.82 | 359 455 750 |
| 105.4 | 19.10 | 16.87 | 4.51 | 461 433 224 |
| 120.4 | -5.63 | -19.19 | 2.01 | – – 171 |
| 135.4 | 378.84 | -32.59 | 80.24 | 2635 – 1213 |
| 150.4 | -9.83 | -11.29 | 9.54 | – – 464 |
| 165.4 | 7.91 | 42.73 | 37.73 | 465 1081 1016 |
| 180.4 | -22.68 | -2.89 | -0.23 | – – – |
| 195.4 | -17.73 | -2.11 | 6.46 | – – 496 |
| 210.4 | 0.77 | -30.83 | -1047.94 | 185 – – |
| 225.4 | 4.79 | 1.91 | 0.81 | 493 312 203 |
| 240.4 | -0.51 | 3.09 | 3.05 | – 423 420 |
| 255.4 | 3.84 | 3.81 | -12.39 | 500 499 – |
| 270.4 | 9.05 | 5.16 | -1.65 | 814 614 – |
| 285.4 | -0.06 | 3.39 | -1.52 | – 526 – |
| 300.4 | 1.36 | 0.96 | -1.67 | 351 294 – |
| 315.4 | -1.00 | 2.23 | 0.38 | – 471 196 |
| 330.4 | 1.88 | 4.46 | 1.72 | 453 698 434 |
| 345.4 | 5.57 | 8.71 | 2.53 | 815 1020 550 |
| 360.4 | 5.62 | 5.06 | 1.37 | 854 811 422 |
| 375.4 | -4.76 | 4.09 | 2.83 | – 759 631 |
| 390.4 | 3.88 | 7.98 | 2.55 | 769 1103 623 |
| 405.4 | 5.60 | 15.19 | 4.37 | 960 1580 848 |
| 420.4 | 7.66 | 5.03 | 3.13 | 1164 943 744 |
| 435.4 | 12.84 | 9.44 | 3.71 | 1560 1337 839 |
| 450.4 | -10.06 | -97.18 | 3.01 | – – 782 |
| 465.4 | -6.91 | -2.93 | 3.25 | – – 839 |
| 480.4 | 375.81 | 13.05 | 23.86 | 9313 1736 2347 |
| 495.4 | -2.98 | -1.44 | -0.29 | – – – |
| 510.4 | -0.34 | 1.15 | 2.21 | – 548 759 |
| 525.4 | 0.88 | 2.04 | 2.83 | 494 751 884 |
| 540.4 | 1.64 | 2.65 | 3.16 | 692 879 961 |
| 555.4 | 2.20 | 3.38 | 3.51 | 824 1021 1040 |
| 570.4 | 2.50 | 1.72 | 3.25 | 902 748 1029 |
| 585.4 | 2.97 | 3.15 | 3.62 | 1008 1038 1114 |
| 600.4 | 3.34 | 3.53 | 3.88 | 1097 1128 1182 |
| 615.4 | 3.72 | 3.85 | 4.21 | 1187 1208 1262 |
| 630.4 | 4.16 | 4.22 | 4.85 | 1286 1295 1388 |
| 645.4 | 4.82 | 5.03 | 8.14 | 1417 1448 1841 |
| 660.4 | 5.63 | 4.02 | 0.29 | 1567 1324 356 |
| 675.4 | 8.34 | 4.97 | 2.60 | 1950 1506 1088 |
| 690.4 | -1.17 | 5.73 | 3.14 | – 1652 1224 |
| 705.4 | -2.75 | 7.33 | 3.45 | – 1910 1311 |
| 720.4 | 0.85 | 14.14 | 3.76 | 664 2709 1397 |
| 735.4 | 1.98 | 0.39 | 3.70 | 1034 461 1414 |
| 750.4 | 2.60 | -3.62 | 3.84 | 1209 – 1471 |
| 765.4 | 3.03 | 0.82 | 4.05 | 1333 694 1540 |
| 780.4 | 3.39 | 2.08 | 4.23 | 1437 1124 1604 |
| 795.4 | 3.72 | 2.78 | 4.41 | 1534 1326 1671 |
| 810.4 | 4.05 | 3.30 | 4.62 | 1631 1473 1742 |
| 825.4 | 4.43 | 3.77 | 4.87 | 1736 1604 1822 |
| 840.4 | 4.90 | 4.32 | 5.18 | 1860 1746 1913 |
| 855.4 | 5.81 | 5.69 | 5.65 | 2061 2040 2034 |
| 870.4 | 4.44 | 4.27 | 6.00 | 1835 1799 2131 |
| 885.4 | 6.70 | 5.43 | 6.89 | 2292 2063 2324 |
| 900.4 | 43.48 | 11.61 | 20.19 | 5937 3067 4046 |
| 915.4 | 4.04 | 4.94 | 8.97 | 1840 2034 2742 |
| 930.4 | 34.95 | 13.92 | 14.46 | 5501 3471 3538 |
| 945.4 | -0.46 | 19.33 | 41.68 | – 4156 6103 |
| 960.4 | 14.11 | -36.09 | -5.22 | 3607 – – |
| 975.4 | -6.72 | 5.57 | 15.78 | – 2303 3875 |
| 990.4 | -3.32 | -5.98 | 2.06 | – – 1422 |
| 1005.4 | -2.00 | -3.59 | -3.23 | – – – |
| 1020.4 | -0.66 | -1.29 | -1.67 | – – – |
| 1035.4 | 0.14 | -0.29 | -0.38 | 388 – – |
| 1050.4 | 1.14 | 0.45 | 0.61 | 1123 706 820 |
| 1065.4 | 0.85 | 0.68 | 0.66 | 983 880 867 |
| 1080.4 | 1.16 | 1.00 | 1.01 | 1163 1080 1085 |
| 1095.4 | 1.38 | 1.24 | 1.26 | 1288 1219 1231 |
| 1110.4 | 1.56 | 1.43 | 1.46 | 1388 1328 1342 |
| 1125.4 | 1.71 | 1.59 | 1.62 | 1472 1419 1433 |
| 1140.4 | 1.84 | 1.72 | 1.76 | 1545 1496 1511 |
| 1155.4 | 1.94 | 1.83 | 1.87 | 1610 1565 1580 |
| 1170.4 | 2.04 | 1.93 | 1.97 | 1670 1627 1641 |
| 1185.4 | 2.12 | 2.02 | 2.05 | 1725 1684 1697 |
| 1200.4 | 2.19 | 2.09 | 2.12 | 1777 1737 1750 |
| 1215.4 | 2.26 | 2.16 | 2.19 | 1826 1787 1799 |
| 1230.4 | 2.32 | 2.22 | 2.25 | 1873 1834 1845 |
| 1245.4 | 2.37 | 2.28 | 2.30 | 1917 1879 1889 |
| 1260.4 | 2.42 | 2.33 | 2.35 | 1960 1922 1931 |
| 1275.4 | 2.46 | 2.37 | 2.39 | 2002 1964 1972 |
| 1290.4 | 2.51 | 2.41 | 2.43 | 2043 2005 2012 |
| 1305.4 | 2.54 | 2.45 | 2.47 | 2082 2044 2050 |
| 1320.4 | 2.58 | 2.49 | 2.50 | 2120 2082 2087 |

Where some of the whole tensor's principal values are negative and others positive the crystal is hyperbolic, and guides light on cones. These are the ranges over which the number of negative values stays the same, leaving out those narrower than 3 cm⁻¹:

| From (cm⁻¹) | To (cm⁻¹) | Signs |
| --- | --- | --- |
| 81 | 86 | one principal value negative |
| 91 | 97 | one principal value negative |
| 113 | 123 | one principal value negative |
| 137 | 145 | one principal value negative |
| 148 | 153 | two negative |
| 153 | 160 | one principal value negative |
| 171 | 179 | two negative |
| 180 | 183 | two negative |
| 188 | 193 | one principal value negative |
| 193 | 201 | two negative |
| 201 | 205 | one principal value negative |
| 211 | 219 | one principal value negative |
| 219 | 227 | one principal value negative |
| 236 | 245 | one principal value negative |
| 252 | 267 | one principal value negative |
| 267 | 276 | one principal value negative |
| 281 | 285 | one principal value negative |
| 285 | 292 | one principal value negative |
| 299 | 304 | one principal value negative |
| 304 | 307 | two negative |
| 308 | 312 | one principal value negative |
| 312 | 317 | one principal value negative |
| 322 | 326 | one principal value negative |
| 373 | 378 | one principal value negative |
| 406 | 410 | one principal value negative |
| 450 | 454 | one principal value negative |
| 457 | 461 | two negative |
| 462 | 470 | two negative |
| 473 | 480 | one principal value negative |
| 481 | 484 | one principal value negative |
| 484 | 488 | two negative |
| 490 | 501 | two negative |
| 505 | 514 | one principal value negative |
| 652 | 660 | one principal value negative |
| 695 | 714 | one principal value negative |
| 728 | 735 | one principal value negative |
| 743 | 760 | one principal value negative |
| 934 | 939 | one principal value negative |
| 939 | 943 | two negative |
| 943 | 947 | one principal value negative |
| 949 | 953 | one principal value negative |
| 956 | 959 | one principal value negative |
| 959 | 965 | two negative |
| 967 | 977 | two negative |
| 979 | 985 | two negative |
| 985 | 995 | two negative |
| 996 | 1007 | all three negative |
| 1009 | 1024 | all three negative |
| 1024 | 1033 | two negative |
| 1034 | 1051 | one principal value negative |
| 1052 | 1059 | one principal value negative |

A flat face binds a surface polariton near where ε rises through −1, and a small sphere resonates where it rises through −2. Taking each axis as if it were isotropic, and leaving out crossings that lie within 1 cm⁻¹ of a mode with strength along that axis:

| Axis | ε = −1 (cm⁻¹) | ε = −2 (cm⁻¹) |
| --- | --- | --- |
| x | 80, 85, 93, 116, 121, 142, 157, 170, 185, 206, 240, 297, 300, 308, 315, 325, 377, 447, 451, 469, 474, 506, 690, 710, 924, 945, 982, 993, 1016 | 80, 85, 93, 116, 121, 142, 156, 170, 185, 203, 239, 297, 300, 307, 315, 324, 376, 447, 451, 468, 499, 690, 707, 944, 982, 992, 1005 |
| y | 56, 122, 137, 154, 181, 192, 198, 212, 297, 300, 306, 349, 401, 409, 468, 477, 485, 496, 735, 756, 862, 941, 956, 972, 979, 993, 1024 | 121, 137, 154, 181, 191, 196, 300, 306, 349, 401, 409, 467, 476, 485, 494, 734, 753, 941, 956, 971, 979, 993, 1014 |
| z | 96, 102, 180, 185, 223, 239, 272, 281, 301, 306, 313, 358, 494, 657, 924, 941, 963, 969, 983, 988, 1008, 1027 | 96, 102, 185, 222, 238, 266, 270, 280, 300, 305, 494, 656, 941, 962, 969, 983, 987, 1007, 1018 |

With a break of under 0.5 cm⁻¹ taken as none, the widest band in which ε is under −1 is 480.5–501.4 cm⁻¹ along x, 995.5–1023.9 cm⁻¹ along y and 1009.3–1026.7 cm⁻¹ along z. Such a band can end within 1 cm⁻¹ of a mode, and so at a crossing that the table leaves out.

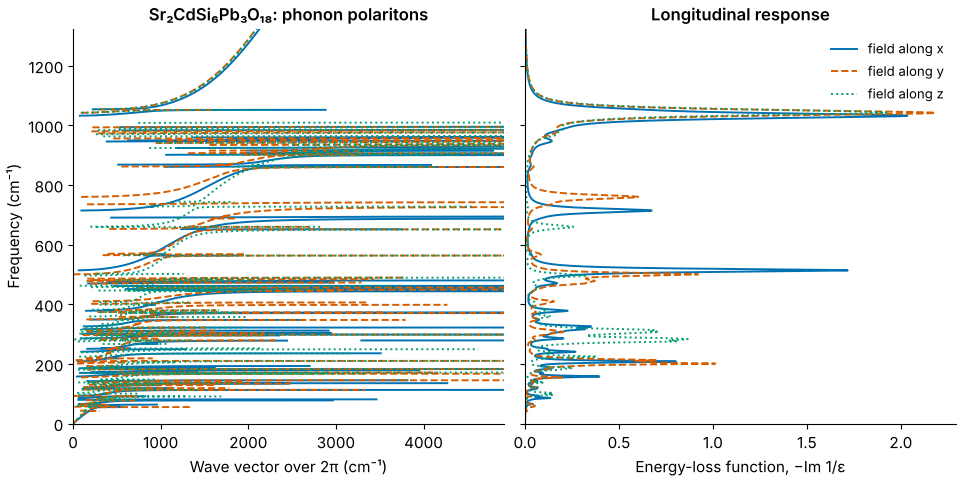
Left: the dispersion of light in ordering F1-1 (P-1), without damping, for a field along each Cartesian axis. No wave travels where a curve is missing. Right: the energy-loss function with the assumed widths, which peaks at the longitudinal frequencies.

The widest ranges over which it is hyperbolic without a break, on a grid with steps of 0.22 cm⁻¹, are 481–514, 1024–1051 and 134–160 cm⁻¹.

## Ordering F1-7 (P1)

It stands for 31% of the polymorph at 300 K. Its modes are its own, so what follows isn't averaged with other orderings.

The modes are from r²SCAN+rVV10, and the response to a field from r²SCAN, in our DFT code.

Light and a polar vibration of the same frequency mix into a phonon polariton. Its wave vector is k = 2πν√ε(ν), where ε(ν) is ε∞ plus each mode's S/(ν₀² − ν²). The strengths S follow from the Born charges and the modes, and are printed in the log of the infrared spectrum.

With ε∞ of 3.462, 3.356 and 3.244 along x, y and z, and without damping, these give the following. A dash marks a negative permittivity, at which no wave travels. Only the diagonal is used, which is approximate in a crystal of this low symmetry.

| cm⁻¹ | ε xx | ε yy | ε zz | k/2π along x, y, z's fields (cm⁻¹) |
| --- | --- | --- | --- | --- |
| 15.4 | 16.63 | 13.25 | 10.02 | 63 56 49 |
| 30.4 | 17.84 | 14.41 | 10.37 | 128 115 98 |
| 45.4 | 21.59 | 20.40 | 11.31 | 211 205 153 |
| 60.4 | 406.22 | 22.69 | 78.59 | 1217 288 535 |
| 75.4 | -4.76 | 7.13 | 12.78 | – 201 270 |
| 90.4 | 20.81 | 33.02 | 39.54 | 412 519 568 |
| 105.4 | 13.52 | 23.80 | 7.91 | 388 514 296 |
| 120.4 | 4.96 | -60.54 | -4.81 | 268 – – |
| 135.4 | 79.20 | 9.44 | 6.52 | 1205 416 346 |
| 150.4 | 5.88 | 3.72 | 11.12 | 365 290 502 |
| 165.4 | -2.04 | -19.55 | 30.02 | – – 906 |
| 180.4 | 1.41 | -2.24 | 3.01 | 214 – 313 |
| 195.4 | -0.94 | -0.72 | 5.44 | – – 456 |
| 210.4 | -5.39 | 1.23 | -33.09 | – 233 – |
| 225.4 | -3.81 | -7.60 | -63.61 | – – – |
| 240.4 | -0.32 | 2.97 | -5.08 | – 415 – |
| 255.4 | 3.57 | 4.14 | -7.45 | 482 520 – |
| 270.4 | 8.05 | 5.47 | -1.49 | 767 633 – |
| 285.4 | -4.10 | 5.84 | 0.47 | – 690 196 |
| 300.4 | 5.98 | -26.30 | -1.87 | 734 – – |
| 315.4 | -5.40 | 2.09 | 0.28 | – 455 168 |
| 330.4 | 0.94 | 4.27 | 1.46 | 321 683 399 |
| 345.4 | 7580.44 | 33353.11 | 2109.57 | 30072 63080 15864 |
| 360.4 | 6.01 | 5.36 | 2.04 | 883 835 515 |
| 375.4 | -3.02 | 4.17 | 1.89 | – 767 515 |
| 390.4 | 4.04 | 8.65 | 2.44 | 785 1148 610 |
| 405.4 | 5.68 | -1.21 | 1.77 | 966 – 539 |
| 420.4 | 7.81 | 5.29 | 2.96 | 1175 967 723 |
| 435.4 | 13.25 | 9.83 | 3.36 | 1585 1365 798 |
| 450.4 | 8.98 | 51.26 | 3.54 | 1350 3225 847 |
| 465.4 | -5.98 | -3.72 | 3.52 | – – 873 |
| 480.4 | -34.10 | 2.15 | 3.81 | – 705 938 |
| 495.4 | -2.77 | -3.28 | -0.66 | – – – |
| 510.4 | -0.10 | 1.10 | 2.29 | – 535 772 |
| 525.4 | 1.04 | 2.04 | 2.91 | 536 751 896 |
| 540.4 | 1.76 | 2.67 | 3.24 | 717 883 972 |
| 555.4 | 2.30 | 3.46 | 3.62 | 843 1033 1057 |
| 570.4 | 2.60 | 1.97 | 3.23 | 919 801 1025 |
| 585.4 | 3.04 | 3.16 | 3.61 | 1021 1040 1112 |
| 600.4 | 3.41 | 3.54 | 3.87 | 1109 1130 1180 |
| 615.4 | 3.80 | 3.86 | 4.19 | 1199 1209 1259 |
| 630.4 | 4.25 | 4.21 | 4.81 | 1300 1293 1383 |
| 645.4 | 5.01 | 5.25 | 11.38 | 1444 1479 2177 |
| 660.4 | 3.71 | 1.20 | -3.49 | 1273 723 – |
| 675.4 | 8.75 | 5.11 | 2.56 | 1998 1526 1081 |
| 690.4 | 1.95 | 5.91 | 3.12 | 963 1678 1219 |
| 705.4 | -2.79 | 7.53 | 3.43 | – 1936 1306 |
| 720.4 | 0.89 | 15.00 | 3.68 | 681 2790 1382 |
| 735.4 | 2.02 | 1.71 | 3.77 | 1044 963 1427 |
| 750.4 | 2.63 | -2.68 | 3.86 | 1217 – 1474 |
| 765.4 | 3.08 | 1.12 | 4.05 | 1342 812 1540 |
| 780.4 | 3.44 | 2.32 | 4.22 | 1447 1189 1603 |
| 795.4 | 3.77 | 3.02 | 4.40 | 1544 1382 1668 |
| 810.4 | 4.11 | 3.56 | 4.60 | 1643 1529 1737 |
| 825.4 | 4.49 | 4.07 | 4.83 | 1750 1665 1814 |
| 840.4 | 5.01 | 4.71 | 5.13 | 1882 1825 1903 |
| 855.4 | 3.69 | -5.72 | 4.91 | 1643 – 1896 |
| 870.4 | 5.05 | 5.27 | 5.89 | 1955 1999 2113 |
| 885.4 | 6.94 | 6.57 | 6.67 | 2333 2269 2287 |
| 900.4 | 36.86 | 13.82 | 9.82 | 5467 3348 2822 |
| 915.4 | 10.76 | 9.43 | 10.14 | 3002 2811 2915 |
| 930.4 | 23.17 | 31.69 | 17.09 | 4478 5237 3846 |
| 945.4 | 10.03 | 1.98 | -248.24 | 2994 1330 – |
| 960.4 | -3.30 | -15.34 | -5.19 | – – – |
| 975.4 | -30.51 | -2.59 | -54.90 | – – – |
| 990.4 | -22.32 | -71.96 | -144.34 | – – – |
| 1005.4 | -2.53 | -6.10 | -25.55 | – – – |
| 1020.4 | -0.61 | -0.89 | -0.01 | – – – |
| 1035.4 | 0.10 | -0.05 | -1.02 | 331 – – |
| 1050.4 | 0.59 | 0.47 | 0.02 | 809 724 145 |
| 1065.4 | 0.86 | 0.77 | 0.26 | 990 937 544 |
| 1080.4 | 1.18 | 1.09 | 0.85 | 1173 1127 998 |
| 1095.4 | 1.40 | 1.31 | 1.16 | 1294 1254 1179 |
| 1110.4 | 1.57 | 1.49 | 1.39 | 1392 1355 1307 |
| 1125.4 | 1.72 | 1.64 | 1.57 | 1474 1440 1408 |
| 1140.4 | 1.84 | 1.76 | 1.71 | 1547 1514 1493 |
| 1155.4 | 1.95 | 1.87 | 1.84 | 1612 1580 1566 |
| 1170.4 | 2.04 | 1.96 | 1.94 | 1672 1640 1630 |
| 1185.4 | 2.12 | 2.05 | 2.03 | 1727 1696 1689 |
| 1200.4 | 2.20 | 2.12 | 2.11 | 1779 1748 1743 |
| 1215.4 | 2.26 | 2.19 | 2.18 | 1828 1797 1794 |
| 1230.4 | 2.32 | 2.25 | 2.24 | 1875 1844 1841 |
| 1245.4 | 2.38 | 2.30 | 2.29 | 1920 1889 1886 |
| 1260.4 | 2.43 | 2.35 | 2.34 | 1963 1932 1929 |
| 1275.4 | 2.47 | 2.39 | 2.39 | 2005 1973 1971 |
| 1290.4 | 2.51 | 2.44 | 2.43 | 2045 2014 2011 |
| 1305.4 | 2.55 | 2.47 | 2.47 | 2085 2053 2050 |
| 1320.4 | 2.59 | 2.51 | 2.50 | 2123 2091 2088 |

Where some of the whole tensor's principal values are negative and others positive the crystal is hyperbolic, and guides light on cones. These are the ranges over which the number of negative values stays the same, leaving out those narrower than 3 cm⁻¹:

| From (cm⁻¹) | To (cm⁻¹) | Signs |
| --- | --- | --- |
| 133 | 137 | one principal value negative |
| 145 | 149 | two negative |
| 158 | 162 | one principal value negative |
| 165 | 168 | one principal value negative |
| 179 | 182 | one principal value negative |
| 189 | 193 | two negative |
| 198 | 202 | one principal value negative |
| 225 | 229 | one principal value negative |
| 230 | 234 | one principal value negative |
| 238 | 245 | one principal value negative |
| 248 | 252 | one principal value negative |
| 253 | 265 | one principal value negative |
| 266 | 275 | one principal value negative |
| 284 | 287 | one principal value negative |
| 314 | 317 | one principal value negative |
| 323 | 326 | one principal value negative |
| 404 | 407 | one principal value negative |
| 451 | 455 | one principal value negative |
| 456 | 460 | two negative |
| 463 | 469 | two negative |
| 471 | 478 | one principal value negative |
| 484 | 487 | two negative |
| 491 | 494 | two negative |
| 495 | 499 | two negative |
| 505 | 511 | one principal value negative |
| 655 | 661 | one principal value negative |
| 687 | 690 | one principal value negative |
| 696 | 714 | one principal value negative |
| 727 | 734 | one principal value negative |
| 742 | 758 | one principal value negative |
| 945 | 951 | one principal value negative |
| 956 | 961 | all three negative |
| 961 | 969 | two negative |
| 972 | 975 | two negative |
| 976 | 983 | two negative |
| 984 | 990 | two negative |
| 990 | 994 | all three negative |
| 994 | 1004 | two negative |
| 1005 | 1011 | all three negative |
| 1012 | 1018 | all three negative |
| 1019 | 1022 | two negative |
| 1022 | 1027 | all three negative |
| 1027 | 1034 | two negative |
| 1034 | 1054 | one principal value negative |
| 1062 | 1065 | one principal value negative |

A flat face binds a surface polariton near where ε rises through −1, and a small sphere resonates where it rises through −2. Taking each axis as if it were isotropic, and leaving out crossings that lie within 1 cm⁻¹ of a mode with strength along that axis:

| Axis | ε = −1 (cm⁻¹) | ε = −2 (cm⁻¹) |
| --- | --- | --- |
| x | 62, 76, 80, 85, 126, 138, 150, 153, 160, 180, 192, 195, 240, 246, 303, 316, 325, 376, 445, 469, 504, 690, 710, 926, 940, 961, 982, 996, 1015 | 62, 76, 80, 85, 126, 138, 149, 153, 159, 179, 192, 195, 212, 240, 246, 286, 303, 316, 325, 445, 468, 497, 690, 707, 926, 961, 981, 989, 995, 1003, 1007 |
| y | 54, 116, 124, 130, 134, 149, 161, 171, 181, 184, 191, 195, 207, 217, 226, 304, 347, 402, 405, 468, 485, 498, 734, 754, 936, 940, 978, 988, 1001, 1019 | 54, 115, 123, 130, 134, 149, 160, 166, 171, 181, 183, 195, 206, 216, 226, 303, 347, 401, 405, 467, 496, 752, 936, 976, 988, 999, 1010 |
| z | 94, 110, 124, 134, 171, 228, 233, 241, 265, 272, 652, 659, 972, 977, 985, 994, 1020, 1036 | 94, 110, 124, 171, 228, 232, 241, 264, 269, 494, 652, 658, 963, 972, 977, 985, 994, 1019, 1028 |

With a break of under 0.5 cm⁻¹ taken as none, the widest band in which ε is under −1 is 479.4–501.4 cm⁻¹ along x, 955.2–977.9 cm⁻¹ along y and 1003.7–1019.8 cm⁻¹ along z. Such a band can end within 1 cm⁻¹ of a mode, and so at a crossing that the table leaves out.

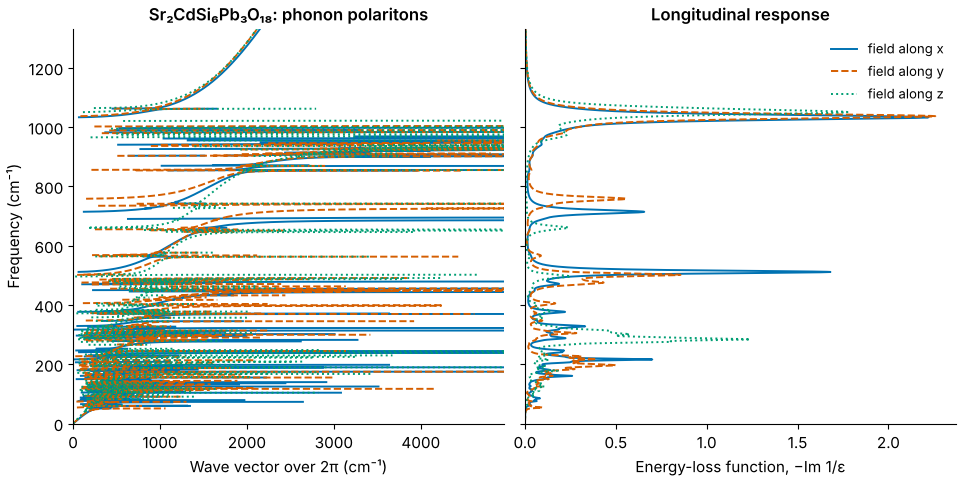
Left: the dispersion of light in ordering F1-7 (P1), without damping, for a field along each Cartesian axis. No wave travels where a curve is missing. Right: the energy-loss function with the assumed widths, which peaks at the longitudinal frequencies.

The widest ranges over which it is hyperbolic without a break, on a grid with steps of 0.22 cm⁻¹, are 1027–1054, 488–511 and 696–714 cm⁻¹.

## Ordering F1-13 (P-1)

It stands for 11% of the polymorph at 300 K. Its modes are its own, so what follows isn't averaged with other orderings.

The modes are from r²SCAN+rVV10, and the response to a field from r²SCAN, in our DFT code.

Light and a polar vibration of the same frequency mix into a phonon polariton. Its wave vector is k = 2πν√ε(ν), where ε(ν) is ε∞ plus each mode's S/(ν₀² − ν²). The strengths S follow from the Born charges and the modes, and are printed in the log of the infrared spectrum.

With ε∞ of 3.472, 3.379 and 3.288 along x, y and z, and without damping, these give the following. A dash marks a negative permittivity, at which no wave travels. Only the diagonal is used, which is approximate in a crystal of this low symmetry.

| cm⁻¹ | ε xx | ε yy | ε zz | k/2π along x, y, z's fields (cm⁻¹) |
| --- | --- | --- | --- | --- |
| 15.4 | 17.23 | 13.72 | 11.04 | 64 57 51 |
| 30.4 | 18.65 | 14.67 | 11.49 | 131 116 103 |
| 45.4 | 23.02 | 16.67 | 12.65 | 218 185 161 |
| 60.4 | -146.39 | 31.04 | 3.21 | – 337 108 |
| 75.4 | 10.15 | 8.80 | 17.23 | 240 224 313 |
| 90.4 | 8.14 | 18.60 | 19.75 | 258 390 402 |
| 105.4 | -1.92 | 10.79 | 13.40 | – 346 386 |
| 120.4 | 20.91 | -18.88 | -6.15 | 551 – – |
| 135.4 | -942.63 | -7.95 | -0.39 | – – – |
| 150.4 | -4.76 | -9.78 | 2.33 | – – 230 |
| 165.4 | 1.27 | 43.09 | 80.81 | 186 1086 1487 |
| 180.4 | -28.58 | -5.32 | 0.94 | – – 175 |
| 195.4 | -0.24 | -4.29 | 7.09 | – – 520 |
| 210.4 | -3.71 | -76.37 | 3.65 | – – 402 |
| 225.4 | 2.53 | 6.18 | 73.75 | 359 560 1936 |
| 240.4 | 1.75 | 3.06 | -11.38 | 318 421 – |
| 255.4 | 3.89 | 4.51 | -3.51 | 504 542 – |
| 270.4 | 6.81 | 5.73 | -1.43 | 705 648 – |
| 285.4 | 3.36 | 12.75 | -0.12 | 523 1019 – |
| 300.4 | 15.85 | 113.18 | 3.40 | 1196 3196 554 |
| 315.4 | -8.72 | 2.43 | 0.55 | – 492 234 |
| 330.4 | 0.50 | 4.99 | 1.67 | 233 738 427 |
| 345.4 | 3.40 | -5.81 | 1.56 | 637 – 432 |
| 360.4 | 6.30 | 4.21 | 2.71 | 905 739 593 |
| 375.4 | -0.45 | 4.42 | 2.91 | – 789 640 |
| 390.4 | 4.15 | 9.04 | 2.48 | 795 1173 615 |
| 405.4 | 5.64 | 1.58 | 2.10 | 963 509 588 |
| 420.4 | 7.85 | 5.87 | 2.87 | 1178 1018 713 |
| 435.4 | 13.41 | 10.59 | 3.26 | 1595 1417 786 |
| 450.4 | 6.82 | -11.24 | 3.34 | 1176 – 823 |
| 465.4 | -5.77 | -2.02 | 4.24 | – – 958 |
| 480.4 | -18.89 | 1.47 | 4.07 | – 582 969 |
| 495.4 | -2.06 | -3.39 | 0.36 | – – 299 |
| 510.4 | 0.11 | 0.99 | 2.31 | 172 507 775 |
| 525.4 | 1.17 | 2.01 | 2.97 | 569 745 906 |
| 540.4 | 1.85 | 2.67 | 3.30 | 736 884 982 |
| 555.4 | 2.38 | 3.54 | 3.75 | 857 1045 1075 |
| 570.4 | 2.72 | 1.90 | 3.22 | 940 787 1024 |
| 585.4 | 3.11 | 3.15 | 3.64 | 1033 1038 1116 |
| 600.4 | 3.47 | 3.54 | 3.89 | 1118 1129 1184 |
| 615.4 | 3.84 | 3.86 | 4.20 | 1206 1209 1261 |
| 630.4 | 4.29 | 4.19 | 4.77 | 1306 1290 1377 |
| 645.4 | 4.96 | 4.67 | 7.28 | 1437 1395 1741 |
| 660.4 | 8.72 | 6.70 | 11.14 | 1950 1709 2204 |
| 675.4 | 8.41 | 5.19 | 2.59 | 1958 1538 1086 |
| 690.4 | -5.87 | 6.02 | 3.11 | – 1694 1217 |
| 705.4 | -3.92 | 7.53 | 3.45 | – 1935 1310 |
| 720.4 | 0.79 | 14.80 | 3.68 | 640 2772 1382 |
| 735.4 | 2.02 | 3.14 | 3.88 | 1046 1303 1449 |
| 750.4 | 2.66 | -1.81 | 3.92 | 1224 – 1487 |
| 765.4 | 3.11 | 1.42 | 4.11 | 1351 912 1551 |
| 780.4 | 3.48 | 2.56 | 4.27 | 1457 1248 1613 |
| 795.4 | 3.83 | 3.26 | 4.45 | 1556 1435 1678 |
| 810.4 | 4.18 | 3.81 | 4.65 | 1656 1582 1747 |
| 825.4 | 4.59 | 4.35 | 4.89 | 1768 1722 1825 |
| 840.4 | 5.32 | 5.13 | 5.19 | 1938 1903 1915 |
| 855.4 | 5.10 | 5.18 | 5.53 | 1931 1947 2011 |
| 870.4 | 3.53 | 5.69 | 5.54 | 1635 2076 2048 |
| 885.4 | 7.10 | 7.77 | 6.80 | 2360 2468 2309 |
| 900.4 | -38.41 | 9.45 | -28.97 | – 2768 – |
| 915.4 | 10.49 | 17.16 | 12.98 | 2965 3792 3299 |
| 930.4 | 23.26 | -1.87 | 14.90 | 4487 – 3591 |
| 945.4 | 22.69 | 25.67 | 95.86 | 4504 4790 9256 |
| 960.4 | -19.57 | -13.20 | -7.69 | – – – |
| 975.4 | -4.57 | -3.98 | -1.39 | – – – |
| 990.4 | -2.39 | -2.19 | 4.11 | – – 2009 |
| 1005.4 | -2.08 | 0.11 | 11.20 | – 327 3364 |
| 1020.4 | -0.57 | -0.72 | -5.70 | – – – |
| 1035.4 | 0.13 | 0.11 | -1.61 | 375 336 – |
| 1050.4 | 0.59 | 0.57 | -0.27 | 810 795 – |
| 1065.4 | 0.94 | 0.96 | 0.83 | 1032 1042 971 |
| 1080.4 | 1.19 | 1.13 | 0.68 | 1180 1149 892 |
| 1095.4 | 1.40 | 1.34 | 1.07 | 1298 1269 1131 |
| 1110.4 | 1.58 | 1.51 | 1.33 | 1394 1366 1279 |
| 1125.4 | 1.72 | 1.66 | 1.53 | 1476 1448 1391 |
| 1140.4 | 1.84 | 1.78 | 1.69 | 1548 1520 1482 |
| 1155.4 | 1.95 | 1.88 | 1.82 | 1613 1585 1559 |
| 1170.4 | 2.04 | 1.97 | 1.93 | 1673 1644 1627 |
| 1185.4 | 2.13 | 2.06 | 2.03 | 1728 1699 1688 |
| 1200.4 | 2.20 | 2.13 | 2.11 | 1780 1751 1744 |
| 1215.4 | 2.26 | 2.19 | 2.18 | 1829 1800 1796 |
| 1230.4 | 2.32 | 2.25 | 2.25 | 1876 1847 1845 |
| 1245.4 | 2.38 | 2.31 | 2.31 | 1921 1891 1892 |
| 1260.4 | 2.43 | 2.35 | 2.36 | 1964 1934 1936 |
| 1275.4 | 2.47 | 2.40 | 2.41 | 2006 1976 1978 |
| 1290.4 | 2.51 | 2.44 | 2.45 | 2046 2016 2019 |
| 1305.4 | 2.55 | 2.48 | 2.49 | 2086 2056 2059 |
| 1320.4 | 2.59 | 2.52 | 2.52 | 2125 2094 2097 |
| 1335.4 | 2.62 | 2.55 | 2.56 | 2163 2132 2135 |

Where some of the whole tensor's principal values are negative and others positive the crystal is hyperbolic, and guides light on cones. These are the ranges over which the number of negative values stays the same, leaving out those narrower than 3 cm⁻¹:

| From (cm⁻¹) | To (cm⁻¹) | Signs |
| --- | --- | --- |
| 60 | 64 | one principal value negative |
| 65 | 69 | one principal value negative |
| 85 | 89 | one principal value negative |
| 111 | 117 | one principal value negative |
| 117 | 122 | two negative |
| 126 | 134 | one principal value negative |
| 135 | 139 | one principal value negative |
| 140 | 145 | one principal value negative |
| 145 | 149 | two negative |
| 149 | 153 | two negative |
| 153 | 159 | one principal value negative |
| 160 | 165 | one principal value negative |
| 166 | 174 | one principal value negative |
| 175 | 179 | one principal value negative |
| 180 | 186 | one principal value negative |
| 204 | 210 | one principal value negative |
| 213 | 217 | one principal value negative |
| 218 | 226 | one principal value negative |
| 232 | 265 | one principal value negative |
| 267 | 276 | one principal value negative |
| 282 | 287 | one principal value negative |
| 301 | 305 | one principal value negative |
| 306 | 311 | one principal value negative |
| 314 | 319 | one principal value negative |
| 326 | 330 | one principal value negative |
| 344 | 348 | one principal value negative |
| 368 | 376 | one principal value negative |
| 398 | 403 | one principal value negative |
| 456 | 466 | two negative |
| 470 | 478 | one principal value negative |
| 479 | 484 | one principal value negative |
| 487 | 491 | one principal value negative |
| 492 | 501 | two negative |
| 502 | 506 | two negative |
| 506 | 509 | one principal value negative |
| 653 | 659 | one principal value negative |
| 688 | 692 | one principal value negative |
| 698 | 715 | one principal value negative |
| 727 | 734 | one principal value negative |
| 741 | 756 | one principal value negative |
| 928 | 931 | one principal value negative |
| 954 | 972 | all three negative |
| 982 | 999 | two negative |
| 1000 | 1010 | two negative |
| 1010 | 1023 | all three negative |
| 1024 | 1033 | two negative |
| 1033 | 1057 | one principal value negative |
| 1068 | 1072 | one principal value negative |

A flat face binds a surface polariton near where ε rises through −1, and a small sphere resonates where it rises through −2. Taking each axis as if it were isotropic, and leaving out crossings that lie within 1 cm⁻¹ of a mode with strength along that axis:

| Axis | ε = −1 (cm⁻¹) | ε = −2 (cm⁻¹) |
| --- | --- | --- |
| x | 73, 88, 106, 153, 164, 184, 195, 213, 223, 227, 231, 283, 291, 318, 329, 375, 445, 470, 500, 692, 711, 905, 935, 940, 980, 995, 1014 | 72, 88, 105, 152, 163, 184, 195, 212, 221, 231, 283, 291, 317, 328, 374, 445, 496, 691, 708, 905, 935, 940, 979, 992, 1006 |
| y | 68, 129, 154, 173, 182, 196, 204, 214, 231, 291, 295, 304, 347, 454, 466, 474, 499, 733, 752, 905, 921, 930, 935, 940, 980, 998, 1000, 1018 | 68, 128, 154, 172, 181, 196, 204, 213, 231, 291, 295, 303, 346, 402, 454, 465, 472, 497, 733, 750, 905, 921, 930, 935, 939, 980, 992, 1013 |
| z | 113, 124, 172, 192, 220, 227, 264, 272, 283, 309, 381, 494, 658, 938, 971, 976, 1001, 1041 | 113, 123, 172, 192, 220, 227, 261, 269, 281, 381, 494, 657, 938, 969, 975, 1001, 1033 |

With a break of under 0.5 cm⁻¹ taken as none, the widest band in which ε is under −1 is 953.7–980.0 cm⁻¹ along x, 951.3–980.4 cm⁻¹ along y and 229.2–263.8 cm⁻¹ along z. Such a band can end within 1 cm⁻¹ of a mode, and so at a crossing that the table leaves out.

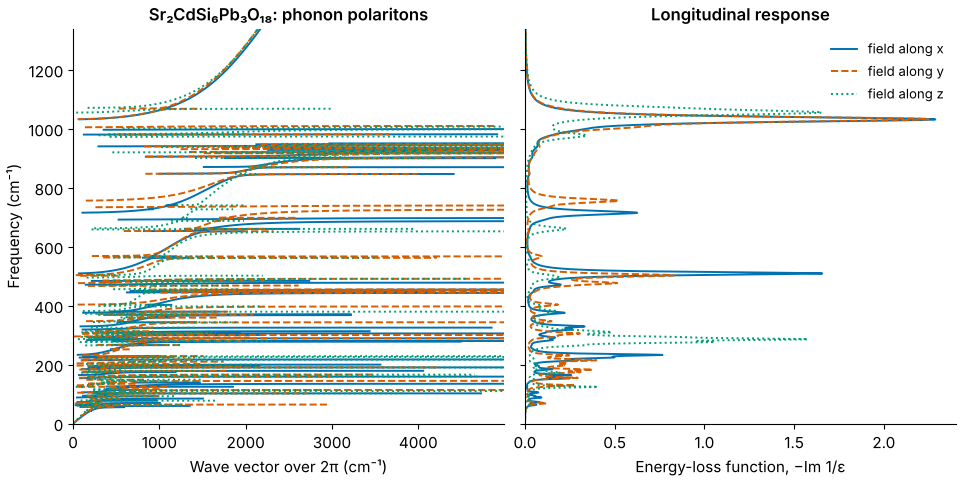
Left: the dispersion of light in ordering F1-13 (P-1), without damping, for a field along each Cartesian axis. No wave travels where a curve is missing. Right: the energy-loss function with the assumed widths, which peaks at the longitudinal frequencies.

The widest ranges over which it is hyperbolic without a break, on a grid with steps of 0.22 cm⁻¹, are 230–265, 1024–1057 and 479–509 cm⁻¹.
